# NMR shieldings and shifts: La2Cr5O18, polymorph S2

The nominal charges in La2Cr5O18 are La +3, Cr +6 and O -2.

A magnetic field drives currents in the electrons, whose own field at a nucleus is −σB. The shielding tensor σ has principal values σ₁₁ ≤ σ₂₂ ≤ σ₃₃. Their mean is the isotropic shielding, which places a line under fast spinning. The span σ₃₃ − σ₁₁ and the skew, 3(mean − σ₂₂)/span, give the shape of a powder's line at rest. A spectrum shows shifts and not shieldings, δ = σ(reference) − σ, so each reference here is calculated too.

VASP finds the currents by linear response with gauge-including projectors (GIPAW), at a cutoff of 600 eV and with scalar relativity. It has that response neither for hybrids nor with the kinetic-energy density, so the functional is r²SCAN-L, the form of r²SCAN that takes the density's Laplacian in its place, on the structures as r²SCAN+rVV10 relaxed them. Its gaps are too narrow, which tends to stretch the differences between sites. The k-meshes are moved off Γ, which makes them converge faster, and each crystal is run on two. Their difference is the error bar, which leaves out the functional's error, vibrations and spin–orbit coupling.

VASP lists each atom's tensor without and with the field of the sample's own magnetisation. The first is used here, and that field is added for a sphere from the valence electrons' susceptibility, since spherical cores add nothing to another nucleus's isotropic shielding. VASP has two approximations to that susceptibility, and this is the one called vGv, whereas its own second column takes pGv. The tensors are then averaged over the crystal's symmetry, of which VASP may use only a part.

Polymorph S2 has the space group Cm and 25 atoms in its cell. Taken as metals: CrO2.

For reference, La2Cr3O12, CrO2 and O2 are relaxed in the same way and put through the same calculation. They made up the lowest mixture of competing phases at 0 K in the learned potential of the structure search. DFT may favour another mixture, so a sample that split could hold other phases, with other spectra.

## La2Cr5O18, polymorph S2

Within 0.02 Å its space group is Cm, and its cell of 25 atoms has these vectors in Å, which fix x, y and z: a₁ = (1.9493, 0.0000, -4.7374); a₂ = (-6.3965, -6.2281, 0.0000); a₃ = (-6.3965, 6.2281, 0.0000). Each atom's number in VASP's tables for this cell (a supercell has its own), its site and its fractional coordinates are:

```
  1 O1    0.52636 0.55072 0.29231
  2 O2    0.11428 0.67824 0.95485
  3 O3    0.27277 0.50714 0.73216
  4 O4    0.14286 0.36553 0.06268
  5 O4    0.14286 0.06268 0.36553
  6 O2    0.11428 0.95485 0.67824
  7 O5    0.49011 0.86529 0.18427
  8 O6    0.54044 0.80570 0.80570
  9 O7    0.66377 0.47419 0.04547
 10 O8    0.96064 0.18732 0.76638
 11 O7    0.66377 0.04547 0.47418
 12 O8    0.96064 0.76639 0.18732
 13 O3    0.27277 0.73216 0.50714
 14 O9    0.55964 0.25445 0.25445
 15 O1    0.52636 0.29231 0.55072
 16 O5    0.49011 0.18427 0.86529
 17 O10   0.10269 0.98404 0.98404
 18 O11   0.73543 0.64162 0.64162
 19 Cr1   0.47063 0.16113 0.41579
 20 Cr2   0.16756 0.07777 0.81896
 21 Cr1   0.47063 0.41579 0.16113
 22 Cr2   0.16756 0.81896 0.07777
 23 Cr3   0.44374 0.67308 0.67308
 24 La1   0.82459 0.42262 0.81237
 25 La1   0.82459 0.81237 0.42262
```

| Site | Atoms in the cell | Neighbours (within 1.2 times either atom's nearest, as they are or scaled by covalent radii, with no atom but hydrogen between; a cation among anions lists only those) |
| --- | --- | --- |
| O1 | 2 | 1 Cr at 1.62 Å; 1 La at 2.52 Å |
| O2 | 2 | 1 Cr at 1.61 Å; 1 La at 2.51 Å |
| O3 | 2 | 1 Cr at 1.66 Å; 1 La at 2.51 Å |
| O4 | 2 | 1 Cr at 1.61 Å; 1 La at 2.51 Å |
| O5 | 2 | 1 Cr at 1.61 Å; 1 La at 2.47 Å |
| O6 | 1 | 1 Cr at 1.58 Å |
| O7 | 2 | 1 Cr at 1.60 Å; 1 La at 2.53 Å |
| O8 | 2 | 1 Cr at 1.60 Å; 1 La at 2.46 Å |
| O9 | 1 | 2 Cr at 1.75 Å |
| O10 | 1 | 2 Cr at 1.74 Å |
| O11 | 1 | 1 Cr at 1.69 Å; 2 La at 2.51 Å |
| Cr1 | 2 | 4 O at 1.60–1.75 Å |
| Cr2 | 2 | 4 O at 1.60–1.74 Å |
| Cr3 | 1 | 4 O at 1.58–1.69 Å |
| La1 | 2 | 8 O at 2.46–2.53 Å |

The main mesh makes the crystal repeat after at least 24.9 Å, with 60 k-points. On it r²SCAN-L's least direct gap is 2.39 eV. VASP's susceptibility, in 10⁻⁶ cm³ per mole of cells, and its tensors, in ppm, are:

```
Approximate magnetic susceptibility, vGv (10^-6 cm^3/mole)
     1        -65.916296          0.000000          2.390231
     2          0.000000        -81.436793          0.000000
     3          2.350851          0.000000        -68.759739

CSA tensor (J. Mason, Solid State Nucl. Magn. Reson. 2, 285 (1993))
  for chemical shielding  (including the isotropic core contribution)
  BDIR labels direction of applied magnetic field (i.e. B0)
  For BDIR==1, B0 along x-axis, etc.
  Induced field listed along cartesian directions for each BDIR
 ------------------------------------------------------------------------------------------
                 EXCLUDING G=0 CONTRIBUTION              INCLUDING G=0 CONTRIBUTION
 ------------------------------------------------------------------------------------------
  ion  BDIR            X           Y           Z                X           Y           Z
          (   iso_shield        span        skew ) (   iso_shield        span        skew )
 ------------------------------------------------------------------------------------------
    1     1    -331.8512     -0.8373    145.4587        -328.0427     -0.8373    145.4362
          2      52.9973   -643.3473   -132.0485          52.9973   -639.0777   -132.0485
          3      91.8233   -132.3700  -1024.1293          91.8010   -132.3700  -1020.2693
          (    -666.4426    772.9506     -0.2489 ) (    -662.4632    772.8531     -0.2499 )
    2     1    -325.9913      3.2734    144.8343        -322.1828      3.2734    144.8117
          2      63.3423   -669.4991    -95.1128          63.3423   -665.2295    -95.1128
          3      90.2735    -95.7846  -1040.2381          90.2512    -95.7846  -1036.3781
          (    -678.5762    776.8209     -0.1241 ) (    -674.5968    776.7371     -0.1252 )
    3     1    -719.0727    152.6737    -56.3860        -715.2642    152.6737    -56.4085
          2     167.5308   -393.3520    122.9096         167.5308   -389.0824    122.9096
          3     -77.1975    155.0166   -405.7920         -77.2198    155.0166   -401.9320
          (    -506.0722    570.2425     -0.2834 ) (    -502.0929    570.4601     -0.2831 )
    4     1    -948.5555    183.8314    144.3733        -944.7469    183.8314    144.3507
          2     160.9014   -700.7695   -152.4470         160.9014   -696.5000   -152.4470
          3     162.3132    -80.4750   -348.8274         162.2909    -80.4750   -344.9675
          (    -666.0508    789.1811     -0.1917 ) (    -662.0715    789.1314     -0.1924 )
    5     1    -948.5555   -183.8314    144.3733        -944.7469   -183.8314    144.3507
          2    -160.9014   -700.7695    152.4470        -160.9014   -696.5000    152.4470
          3     162.3132     80.4750   -348.8274         162.2909     80.4750   -344.9675
          (    -666.0508    789.1811     -0.1917 ) (    -662.0715    789.1314     -0.1924 )
    6     1    -325.9913     -3.2734    144.8343        -322.1828     -3.2734    144.8117
          2     -63.3423   -669.4991     95.1128         -63.3423   -665.2295     95.1128
          3      90.2735     95.7846  -1040.2381          90.2512     95.7846  -1036.3781
          (    -678.5762    776.8209     -0.1241 ) (    -674.5968    776.7371     -0.1252 )
    7     1    -944.3590    121.2909    157.7161        -940.5505    121.2909    157.6935
          2      97.6758   -652.1192   -162.8941          97.6758   -647.8496   -162.8941
          3     177.4243    -99.1067   -349.6120         177.4020    -99.1067   -345.7521
          (    -648.6967    762.5336     -0.0791 ) (    -644.7174    762.5346     -0.0798 )
    8     1    -350.4358      0.0000    203.2858        -346.6273      0.0000    203.2633
          2       0.0000  -1162.1721      0.0000           0.0000  -1157.9025      0.0000
          3     220.9422      0.0000   -853.0900         220.9199      0.0000   -849.2300
          (    -788.5660    889.2826      0.4793 ) (    -784.5866    888.8131      0.4799 )
    9     1    -820.4903    -39.4066   -331.6958        -816.6818    -39.4066   -331.7183
          2    -124.3913   -498.8375    221.4324        -124.3913   -494.5679    221.4324
          3    -357.2875    165.1324   -755.7701        -357.3098    165.1324   -751.9101
          (    -691.6993    874.3882     -0.0925 ) (    -687.7199    874.6100     -0.0928 )
   10     1    -808.9736     51.6080   -326.7865        -805.1650     51.6080   -326.8090
          2     134.3094   -504.4060   -196.1493         134.3094   -500.1364   -196.1493
          3    -355.2804   -140.8234   -699.9691        -355.3027   -140.8234   -696.1091
          (    -671.1162    840.9177     -0.0784 ) (    -667.1369    841.1232     -0.0788 )
   11     1    -820.4903     39.4066   -331.6958        -816.6818     39.4066   -331.7183
          2     124.3913   -498.8375   -221.4324         124.3913   -494.5679   -221.4324
          3    -357.2875   -165.1324   -755.7701        -357.3098   -165.1324   -751.9101
          (    -691.6993    874.3882     -0.0925 ) (    -687.7199    874.6100     -0.0928 )
   12     1    -808.9736    -51.6080   -326.7865        -805.1650    -51.6080   -326.8090
          2    -134.3094   -504.4060    196.1493        -134.3094   -500.1364    196.1493
          3    -355.2804    140.8234   -699.9691        -355.3027    140.8234   -696.1091
          (    -671.1162    840.9177     -0.0784 ) (    -667.1369    841.1232     -0.0788 )
   13     1    -719.0727   -152.6737    -56.3860        -715.2642   -152.6737    -56.4085
          2    -167.5308   -393.3520   -122.9096        -167.5308   -389.0824   -122.9096
          3     -77.1975   -155.0166   -405.7920         -77.2198   -155.0166   -401.9320
          (    -506.0722    570.2425     -0.2834 ) (    -502.0929    570.4601     -0.2831 )
   14     1    -386.5881      0.0000     24.3286        -382.7795      0.0000     24.3061
          2       0.0000   -260.6109      0.0000           0.0000   -256.3413      0.0000
          3      41.2802      0.0000   -374.4807          41.2580      0.0000   -370.6207
          (    -340.5599    153.2818      0.1295 ) (    -336.5805    153.6998      0.1323 )
   15     1    -331.8512      0.8373    145.4587        -328.0427      0.8373    145.4362
          2     -52.9973   -643.3473    132.0485         -52.9973   -639.0777    132.0485
          3      91.8233    132.3700  -1024.1293          91.8010    132.3700  -1020.2693
          (    -666.4426    772.9506     -0.2489 ) (    -662.4632    772.8531     -0.2499 )
   16     1    -944.3590   -121.2909    157.7161        -940.5505   -121.2909    157.6935
          2     -97.6758   -652.1192    162.8941         -97.6758   -647.8496    162.8941
          3     177.4243     99.1067   -349.6120         177.4020     99.1067   -345.7521
          (    -648.6967    762.5336     -0.0791 ) (    -644.7174    762.5346     -0.0798 )
   17     1    -432.3357      0.0000     13.6246        -428.5272      0.0000     13.6021
          2       0.0000   -263.4376      0.0000           0.0000   -259.1680      0.0000
          3       5.5532      0.0000   -362.3776           5.5309      0.0000   -358.5176
          (    -352.7170    170.1886      0.1475 ) (    -348.7376    170.6428      0.1494 )
   18     1    -504.8013      0.0000   -182.3347        -500.9928      0.0000   -182.3572
          2       0.0000   -293.8215      0.0000           0.0000   -289.5520      0.0000
          3    -155.0976      0.0000   -430.9394        -155.1198      0.0000   -427.0794
          (    -409.8541    346.7596     -0.9923 ) (    -405.8747    347.2223     -0.9899 )
   19     1   -2420.6843     35.0415    -45.8225       -2416.8758     35.0415    -45.8450
          2     -73.0824  -2362.4306     41.6015         -73.0824  -2358.1610     41.6015
          3      33.8949     12.1621  -2464.0424          33.8726     12.1621  -2460.1824
          (   -2415.7191    120.6031      0.2624 ) (   -2411.7397    120.9376      0.2651 )
   20     1   -2377.9248     50.2480    -53.8410       -2374.1163     50.2480    -53.8635
          2     -48.9257  -2307.8553     40.4672         -48.9257  -2303.5857     40.4672
          3      42.9569      0.9561  -2401.6639          42.9346      0.9561  -2397.8039
          (   -2362.4813    103.5742      0.4177 ) (   -2358.5020    103.9595      0.4208 )
   21     1   -2420.6843    -35.0415    -45.8225       -2416.8758    -35.0415    -45.8450
          2      73.0824  -2362.4306    -41.6015          73.0824  -2358.1610    -41.6015
          3      33.8949    -12.1621  -2464.0424          33.8726    -12.1621  -2460.1824
          (   -2415.7191    120.6031      0.2624 ) (   -2411.7397    120.9376      0.2651 )
   22     1   -2377.9248    -50.2480    -53.8410       -2374.1163    -50.2480    -53.8635
          2      48.9257  -2307.8553    -40.4672          48.9257  -2303.5857    -40.4672
          3      42.9569     -0.9561  -2401.6639          42.9346     -0.9561  -2397.8039
          (   -2362.4813    103.5742      0.4177 ) (   -2358.5020    103.9595      0.4208 )
   23     1   -2477.9725      0.0000     18.3158       -2474.1639      0.0000     18.2933
          2       0.0000  -2484.3554      0.0000           0.0000  -2480.0858      0.0000
          3     103.0149      0.0000  -2436.5204         102.9926      0.0000  -2432.6604
          (   -2466.2827    128.2163      0.4229 ) (   -2462.3034    128.1906      0.4162 )
   24     1    4897.3901     31.0185     64.7865        4901.1986     31.0185     64.7640
          2     -51.2265   4809.9263     26.0290         -51.2265   4814.1959     26.0290
          3      57.0184      8.3391   4779.4009          56.9961      8.3391   4783.2609
          (    4828.9058    175.8893      0.2182 ) (    4832.8851    175.7853      0.2140 )
   25     1    4897.3901    -31.0185     64.7865        4901.1986    -31.0185     64.7640
          2      51.2265   4809.9263    -26.0290          51.2265   4814.1959    -26.0290
          3      57.0184     -8.3391   4779.4009          56.9961     -8.3391   4783.2609
          (    4828.9058    175.8893      0.2182 ) (    4832.8851    175.7853      0.2140 )
```

The susceptibility's mean is -72.0. For a cell of 377.5 Å³ that is -0.317×10⁻⁶ by volume, so the sample's own field adds −(8π/3) × (-0.317) = 2.65 ppm. Atom 1's tensor without that term has the diagonal -331.85, -643.35, -1024.13, whose mean is -666.44. With the term, and averaged over like atoms, O1 has -663.79 ppm. Like atoms differ by at most 0.00 ppm before they are averaged.

| Site | σ₁₁ | σ₂₂ | σ₃₃ | Isotropic |
| --- | --- | --- | --- | --- |
| O1 | -1082.4 | -599.4 | -309.6 | -663.8 |
| O2 | -1080.5 | -643.5 | -303.8 | -675.9 |
| O3 | -815.6 | -449.5 | -245.1 | -503.4 |
| O4 | -1083.3 | -612.8 | -294.2 | -663.4 |
| O5 | -1037.5 | -625.7 | -274.9 | -646.0 |
| O6 | -1159.2 | -928.1 | -270.5 | -785.9 |
| O7 | -1140.0 | -661.9 | -265.2 | -689.0 |
| O8 | -1100.2 | -646.3 | -258.9 | -668.5 |
| O9 | -411.3 | -344.8 | -257.6 | -337.9 |
| O10 | -431.2 | -358.6 | -260.4 | -350.1 |
| O11 | -638.2 | -292.6 | -290.8 | -407.2 |
| Cr1 | -2468.2 | -2423.8 | -2347.2 | -2413.1 |
| Cr2 | -2404.5 | -2374.4 | -2300.5 | -2359.8 |
| Cr3 | -2518.8 | -2481.4 | -2390.7 | -2463.6 |
| La1 | 4750.0 | 4819.1 | 4925.6 | 4831.6 |

The coarser mesh makes the crystal repeat after at least 20.5 Å, with 32 k-points. On it r²SCAN-L's least direct gap is 2.43 eV. The ground state ran out of cycles before it met its tolerance, and is used because its last five changed the energy by at most 0.036 μeV per atom. VASP's susceptibility, in 10⁻⁶ cm³ per mole of cells, and its tensors, in ppm, are:

```
Approximate magnetic susceptibility, vGv (10^-6 cm^3/mole)
     1        -63.910069          0.000000          3.497604
     2          0.000000        -80.197196          0.000000
     3          3.008488          0.000000        -66.946547

CSA tensor (J. Mason, Solid State Nucl. Magn. Reson. 2, 285 (1993))
  for chemical shielding  (including the isotropic core contribution)
  BDIR labels direction of applied magnetic field (i.e. B0)
  For BDIR==1, B0 along x-axis, etc.
  Induced field listed along cartesian directions for each BDIR
 ------------------------------------------------------------------------------------------
                 EXCLUDING G=0 CONTRIBUTION              INCLUDING G=0 CONTRIBUTION
 ------------------------------------------------------------------------------------------
  ion  BDIR            X           Y           Z                X           Y           Z
          (   iso_shield        span        skew ) (   iso_shield        span        skew )
 ------------------------------------------------------------------------------------------
    1     1    -331.6856     -0.7967    145.6802        -327.9646     -0.7967    145.6286
          2      53.0999   -643.7239   -132.0864          53.0999   -639.5103   -132.0864
          3      91.9556   -132.5014  -1025.1031          91.9194   -132.5014  -1021.3099
          (    -666.8375    774.1446     -0.2486 ) (    -662.9283    774.0135     -0.2497 )
    2     1    -325.9262      3.3483    145.0583        -322.2052      3.3483    145.0067
          2      63.4040   -669.6431    -95.0827          63.4040   -665.4296    -95.0827
          3      90.5663    -95.8347  -1041.2393          90.5302    -95.8347  -1037.4462
          (    -678.9362    777.9607     -0.1246 ) (    -675.0270    777.8439     -0.1257 )
    3     1    -719.4627    152.5813    -56.8066        -715.7416    152.5813    -56.8582
          2     167.7257   -393.2545    122.9736         167.7257   -389.0410    122.9736
          3     -77.5405    155.1746   -405.4431         -77.5766    155.1746   -401.6500
          (    -506.0534    570.9492     -0.2847 ) (    -502.1442    571.1918     -0.2846 )
    4     1    -949.3174    183.7760    144.6832        -945.5964    183.7760    144.6316
          2     160.6886   -700.9825   -152.4890         160.6886   -696.7690   -152.4890
          3     162.4303    -80.5996   -348.7886         162.3942    -80.5996   -344.9955
          (    -666.3629    789.9015     -0.1910 ) (    -662.4536    789.8484     -0.1917 )
    5     1    -949.3174   -183.7760    144.6832        -945.5964   -183.7760    144.6316
          2    -160.6886   -700.9825    152.4890        -160.6886   -696.7690    152.4890
          3     162.4303     80.5996   -348.7886         162.3942     80.5996   -344.9955
          (    -666.3629    789.9015     -0.1910 ) (    -662.4536    789.8484     -0.1917 )
    6     1    -325.9262     -3.3483    145.0583        -322.2052     -3.3483    145.0067
          2     -63.4040   -669.6431     95.0827         -63.4040   -665.4296     95.0827
          3      90.5663     95.8347  -1041.2393          90.5302     95.8347  -1037.4462
          (    -678.9362    777.9607     -0.1246 ) (    -675.0270    777.8439     -0.1257 )
    7     1    -944.8831    121.2982    158.0321        -941.1621    121.2982    157.9806
          2      97.7009   -651.9654   -162.8206          97.7009   -647.7519   -162.8206
          3     177.5386    -99.1751   -349.6680         177.5025    -99.1751   -345.8748
          (    -648.8388    763.0741     -0.0799 ) (    -644.9296    763.0719     -0.0807 )
    8     1    -350.1572      0.0000    203.0861        -346.4361      0.0000    203.0345
          2       0.0000  -1161.6909      0.0000           0.0000  -1157.4774      0.0000
          3     220.7525      0.0000   -852.5727         220.7164      0.0000   -848.7796
          (    -788.1403    888.9826      0.4788 ) (    -784.2310    888.4703      0.4794 )
    9     1    -820.6169    -39.5642   -331.9870        -816.8959    -39.5642   -332.0386
          2    -124.2948   -498.8380    221.2380        -124.2948   -494.6244    221.2380
          3    -357.5210    165.1911   -755.8061        -357.5571    165.1911   -752.0130
          (    -691.7537    874.7821     -0.0930 ) (    -687.8444    875.0473     -0.0933 )
   10     1    -809.0187     51.7711   -327.0919        -805.2977     51.7711   -327.1435
          2     134.0894   -504.2611   -196.0056         134.0894   -500.0476   -196.0056
          3    -355.5165   -140.7720   -700.0938        -355.5527   -140.7720   -696.3007
          (    -671.1245    841.3271     -0.0792 ) (    -667.2153    841.5773     -0.0797 )
   11     1    -820.6169     39.5642   -331.9870        -816.8959     39.5642   -332.0386
          2     124.2948   -498.8380   -221.2380         124.2948   -494.6244   -221.2380
          3    -357.5210   -165.1911   -755.8061        -357.5571   -165.1911   -752.0130
          (    -691.7537    874.7821     -0.0930 ) (    -687.8444    875.0473     -0.0933 )
   12     1    -809.0187    -51.7711   -327.0919        -805.2977    -51.7711   -327.1435
          2    -134.0894   -504.2611    196.0056        -134.0894   -500.0476    196.0056
          3    -355.5165    140.7720   -700.0938        -355.5527    140.7720   -696.3007
          (    -671.1245    841.3271     -0.0792 ) (    -667.2153    841.5773     -0.0797 )
   13     1    -719.4627   -152.5813    -56.8066        -715.7416   -152.5813    -56.8582
          2    -167.7257   -393.2545   -122.9736        -167.7257   -389.0410   -122.9736
          3     -77.5405   -155.1746   -405.4431         -77.5766   -155.1746   -401.6500
          (    -506.0534    570.9492     -0.2847 ) (    -502.1442    571.1918     -0.2846 )
   14     1    -387.1447      0.0000     23.9198        -383.4236      0.0000     23.8682
          2       0.0000   -260.4544      0.0000           0.0000   -256.2408      0.0000
          3      40.8280      0.0000   -375.3530          40.7919      0.0000   -371.5599
          (    -340.9840    153.7009      0.1436 ) (    -337.0748    154.1207      0.1469 )
   15     1    -331.6856      0.7967    145.6802        -327.9646      0.7967    145.6286
          2     -53.0999   -643.7239    132.0864         -53.0999   -639.5103    132.0864
          3      91.9556    132.5014  -1025.1031          91.9194    132.5014  -1021.3099
          (    -666.8375    774.1446     -0.2486 ) (    -662.9283    774.0135     -0.2497 )
   16     1    -944.8831   -121.2982    158.0321        -941.1621   -121.2982    157.9806
          2     -97.7009   -651.9654    162.8206         -97.7009   -647.7519    162.8206
          3     177.5386     99.1751   -349.6680         177.5025     99.1751   -345.8748
          (    -648.8388    763.0741     -0.0799 ) (    -644.9296    763.0719     -0.0807 )
   17     1    -432.5708      0.0000     13.4507        -428.8497      0.0000     13.3991
          2       0.0000   -263.3340      0.0000           0.0000   -259.1204      0.0000
          3       5.4779      0.0000   -363.0660           5.4418      0.0000   -359.2729
          (    -352.9902    170.5025      0.1550 ) (    -349.0810    170.9822      0.1568 )
   18     1    -505.2803      0.0000   -182.6842        -501.5593      0.0000   -182.7358
          2       0.0000   -293.4862      0.0000           0.0000   -289.2726      0.0000
          3    -155.5203      0.0000   -430.9924        -155.5564      0.0000   -427.1993
          (    -409.9196    347.7838     -0.9913 ) (    -406.0104    348.2908     -0.9890 )
   19     1   -2422.2139     35.3900    -44.9447       -2418.4929     35.3900    -44.9963
          2     -73.3183  -2365.7396     41.7842         -73.3183  -2361.5260     41.7842
          3      34.7385     12.1206  -2466.4011          34.7024     12.1206  -2462.6080
          (   -2418.1182    119.7897      0.2428 ) (   -2414.2090    120.1319      0.2460 )
   20     1   -2379.3557     50.3507    -53.2460       -2375.6347     50.3507    -53.2976
          2     -48.7335  -2310.7650     40.7153         -48.7335  -2306.5515     40.7153
          3      43.5620      1.1081  -2403.8777          43.5259      1.1081  -2400.0846
          (   -2364.6661    102.8818      0.4048 ) (   -2360.7569    103.2817      0.4083 )
   21     1   -2422.2139    -35.3900    -44.9447       -2418.4929    -35.3900    -44.9963
          2      73.3183  -2365.7396    -41.7842          73.3183  -2361.5260    -41.7842
          3      34.7385    -12.1206  -2466.4011          34.7024    -12.1206  -2462.6080
          (   -2418.1182    119.7897      0.2428 ) (   -2414.2090    120.1319      0.2460 )
   22     1   -2379.3557    -50.3507    -53.2460       -2375.6347    -50.3507    -53.2976
          2      48.7335  -2310.7650    -40.7153          48.7335  -2306.5515    -40.7153
          3      43.5620     -1.1081  -2403.8777          43.5259     -1.1081  -2400.0846
          (   -2364.6661    102.8818      0.4048 ) (   -2360.7569    103.2817      0.4083 )
   23     1   -2480.5194      0.0000     17.3876       -2476.7984      0.0000     17.3360
          2       0.0000  -2486.2899      0.0000           0.0000  -2482.0764      0.0000
          3     102.2370      0.0000  -2438.3214         102.2009      0.0000  -2434.5283
          (   -2468.3769    126.8492      0.4236 ) (   -2464.4677    126.7905      0.4166 )
   24     1    4896.6892     30.8646     65.0656        4900.4102     30.8646     65.0140
          2     -51.2850   4807.5783     25.5756         -51.2850   4811.7919     25.5756
          3      57.3298      8.2854   4778.4330          57.2937      8.2854   4782.2261
          (    4827.5669    176.5086      0.2347 ) (    4831.4761    176.3589      0.2304 )
   25     1    4896.6892    -30.8646     65.0656        4900.4102    -30.8646     65.0140
          2      51.2850   4807.5783    -25.5756          51.2850   4811.7919    -25.5756
          3      57.3298     -8.2854   4778.4330          57.2937     -8.2854   4782.2261
          (    4827.5669    176.5086      0.2347 ) (    4831.4761    176.3589      0.2304 )
```

The susceptibility's mean is -70.4. For a cell of 377.5 Å³ that is -0.309×10⁻⁶ by volume, so the sample's own field adds −(8π/3) × (-0.309) = 2.59 ppm. Atom 1's tensor without that term has the diagonal -331.69, -643.72, -1025.10, whose mean is -666.84. With the term, and averaged over like atoms, O1 has -664.24 ppm. Like atoms differ by at most 0.00 ppm before they are averaged.

| Site | σ₁₁ | σ₂₂ | σ₃₃ | Isotropic |
| --- | --- | --- | --- | --- |
| O1 | -1083.4 | -599.8 | -309.5 | -664.2 |
| O2 | -1081.5 | -643.7 | -303.8 | -676.3 |
| O3 | -816.2 | -449.2 | -244.9 | -503.5 |
| O4 | -1083.9 | -613.3 | -294.1 | -663.8 |
| O5 | -1038.0 | -625.7 | -275.0 | -646.2 |
| O6 | -1158.7 | -927.5 | -270.4 | -785.5 |
| O7 | -1140.4 | -661.9 | -265.2 | -689.2 |
| O8 | -1100.6 | -646.1 | -258.9 | -668.5 |
| O9 | -411.6 | -346.0 | -257.5 | -338.4 |
| O10 | -431.4 | -359.4 | -260.4 | -350.4 |
| O11 | -639.0 | -292.5 | -290.5 | -407.3 |
| Cr1 | -2470.7 | -2425.4 | -2350.5 | -2415.5 |
| Cr2 | -2406.7 | -2376.2 | -2303.3 | -2362.1 |
| Cr3 | -2520.3 | -2483.3 | -2393.7 | -2465.8 |
| La1 | 4748.8 | 4816.7 | 4925.0 | 4830.2 |

| Site | Atoms | Isotropic shielding (ppm) | Span (ppm) | Skew |
| --- | --- | --- | --- | --- |
| O1 | 2 | -663.8 ± 0.5 | 772.8 ± 1.2 | -0.25 |
| O2 | 2 | -675.9 ± 0.4 | 776.6 ± 1.1 | -0.13 |
| O3 | 2 | -503.4 ± <0.1 | 570.5 ± 0.7 | -0.28 |
| O4 | 2 | -663.4 ± 0.4 | 789.1 ± 0.7 | -0.19 |
| O5 | 2 | -646.0 ± 0.2 | 762.5 ± 0.5 | -0.08 |
| O6 | 1 | -785.9 ± 0.4 | 888.7 ± 0.3 | +0.48 |
| O7 | 2 | -689.0 ± 0.1 | 874.7 ± 0.5 | -0.09 |
| O8 | 2 | -668.5 ± 0.1 | 841.3 ± 0.5 | -0.08 |
| O9 | 1 | -337.9 ± 0.5 | 153.7 ± 0.4 | +0.13 |
| O10 | 1 | -350.1 ± 0.3 | 170.7 ± 0.3 | +0.15 |
| O11 | 1 | -407.2 ± 0.1 | 347.4 ± 1.1 | -0.99 |
| Cr1 | 2 | -2413.1 ± 2.5 | 121.0 ± 0.8 | +0.27 |
| Cr2 | 2 | -2359.8 ± 2.2 | 104.0 ± 0.7 | +0.42 |
| Cr3 | 1 | -2463.6 ± 2.2 | 128.1 ± 1.4 | +0.42 |
| La1 | 2 | 4831.6 ± 1.4 | 175.7 ± 0.6 | +0.21 |

## La2Cr3O12, a competing phase

Within 0.02 Å its space group is Fddd, and its cell of 34 atoms has these vectors in Å, which fix x, y and z: a₁ = (3.2381, 5.2274, 0.0000); a₂ = (-3.2381, 5.2274, 0.0000); a₃ = (3.2381, 0.0000, 15.5795). Each atom's number in VASP's tables for this cell (a supercell has its own), its site and its fractional coordinates are:

```
  1 O1    0.56906 0.25646 0.38776
  2 O2    0.88375 0.94180 0.72902
  3 O3    0.23441 0.58532 0.06087
  4 O3    0.54528 0.77445 0.43913
  5 O2    0.86277 0.46278 0.77097
  6 O1    0.20682 0.11870 0.11224
  7 O3    0.66468 0.01559 0.56087
  8 O1    0.99354 0.68094 0.88776
  9 O2    0.30820 0.36625 0.22902
 10 O2    0.78722 0.38723 0.27097
 11 O1    0.13130 0.04318 0.61224
 12 O3    0.47555 0.70472 0.93913
 13 O1    0.04319 0.13130 0.38776
 14 O2    0.38723 0.78722 0.72902
 15 O3    0.70473 0.47554 0.06087
 16 O3    0.01560 0.66468 0.43913
 17 O2    0.36625 0.30819 0.77097
 18 O1    0.68094 0.99354 0.11224
 19 O3    0.77446 0.54527 0.56087
 20 O1    0.11870 0.20681 0.88776
 21 O2    0.46278 0.86277 0.22902
 22 O2    0.94181 0.88375 0.27097
 23 O1    0.25646 0.56906 0.61224
 24 O3    0.58532 0.23440 0.93913
 25 Cr1   0.75000 0.75000 0.50000
 26 Cr2   0.08535 0.41465 0.82930
 27 Cr2   0.41465 0.08535 0.17070
 28 Cr2   0.83535 0.16465 0.32930
 29 Cr2   0.16465 0.83535 0.67070
 30 Cr1   0.50000 0.50000 0.00000
 31 La1   0.32915 0.67085 0.34169
 32 La1   0.67085 0.32915 0.65830
 33 La1   0.57915 0.92085 0.84169
 34 La1   0.92085 0.57915 0.15830
```

| Site | Atoms in the cell | Neighbours (within 1.2 times either atom's nearest, as they are or scaled by covalent radii, with no atom but hydrogen between; a cation among anions lists only those) |
| --- | --- | --- |
| O1 | 8 | 1 Cr at 1.61 Å; 1 La at 2.55 Å |
| O2 | 8 | 1 Cr at 1.67 Å; 2 La at 2.51–2.60 Å |
| O3 | 8 | 1 Cr at 1.63 Å; 1 La at 2.36 Å |
| Cr1 | 2 | 4 O at 1.63 Å |
| Cr2 | 4 | 4 O at 1.61–1.67 Å |
| La1 | 4 | 8 O at 2.36–2.60 Å |

The main mesh makes the crystal repeat after at least 25.9 Å, with 48 k-points. On it r²SCAN-L's least direct gap is 2.43 eV. VASP's susceptibility, in 10⁻⁶ cm³ per mole of cells, and its tensors, in ppm, are:

```
Approximate magnetic susceptibility, vGv (10^-6 cm^3/mole)
     1        -97.140054          0.000000          0.000000
     2          0.000000       -141.702736          0.000000
     3          0.000000          0.000000       -131.332731

CSA tensor (J. Mason, Solid State Nucl. Magn. Reson. 2, 285 (1993))
  for chemical shielding  (including the isotropic core contribution)
  BDIR labels direction of applied magnetic field (i.e. B0)
  For BDIR==1, B0 along x-axis, etc.
  Induced field listed along cartesian directions for each BDIR
 ------------------------------------------------------------------------------------------
                 EXCLUDING G=0 CONTRIBUTION              INCLUDING G=0 CONTRIBUTION
 ------------------------------------------------------------------------------------------
  ion  BDIR            X           Y           Z                X           Y           Z
          (   iso_shield        span        skew ) (   iso_shield        span        skew )
 ------------------------------------------------------------------------------------------
    1     1    -645.4755     94.7591   -204.1965        -640.9240     94.7591   -204.1965
          2     115.9952   -616.5436   -217.2876         115.9952   -610.9529   -217.2876
          3    -221.9531   -222.9414   -740.7853        -221.9531   -222.9414   -735.4565
          (    -667.6015    649.8917      0.3195 ) (    -662.4445    649.8479      0.3200 )
    2     1    -463.9031    180.8856    -98.2651        -459.3515    180.8856    -98.2651
          2     152.2214   -458.6427   -101.2659         152.2214   -453.0521   -101.2659
          3     -64.6881    -90.2505   -355.6586         -64.6881    -90.2505   -350.3297
          (    -426.0681    432.1610      0.1934 ) (    -420.9111    432.2687      0.1931 )
    3     1    -569.5334    181.0718   -180.8899        -564.9818    181.0718   -180.8899
          2     166.8462   -526.8331   -195.6260         166.8462   -521.2425   -195.6260
          3    -169.9609   -201.7539   -532.0051        -169.9609   -201.7539   -526.6762
          (    -542.7905    553.4662      0.9792 ) (    -537.6335    553.4036      0.9801 )
    4     1    -569.5334    181.0718    180.8899        -564.9818    181.0718    180.8899
          2     166.8462   -526.8331    195.6260         166.8462   -521.2425    195.6260
          3     169.9609    201.7539   -532.0051         169.9609    201.7539   -526.6762
          (    -542.7905    553.4662      0.9792 ) (    -537.6335    553.4036      0.9801 )
    5     1    -463.9031    180.8856     98.2651        -459.3515    180.8856     98.2651
          2     152.2214   -458.6427    101.2659         152.2214   -453.0521    101.2659
          3      64.6881     90.2505   -355.6586          64.6881     90.2505   -350.3297
          (    -426.0681    432.1610      0.1934 ) (    -420.9111    432.2687      0.1931 )
    6     1    -645.4755     94.7591    204.1965        -640.9240     94.7591    204.1965
          2     115.9952   -616.5436    217.2876         115.9952   -610.9529    217.2876
          3     221.9531    222.9414   -740.7853         221.9531    222.9414   -735.4565
          (    -667.6015    649.8917      0.3195 ) (    -662.4445    649.8479      0.3200 )
    7     1    -569.5334   -181.0718   -180.8899        -564.9818   -181.0718   -180.8899
          2    -166.8462   -526.8331    195.6260        -166.8462   -521.2425    195.6260
          3    -169.9609    201.7539   -532.0051        -169.9609    201.7539   -526.6762
          (    -542.7905    553.4662      0.9792 ) (    -537.6335    553.4036      0.9801 )
    8     1    -645.4755    -94.7591   -204.1965        -640.9240    -94.7591   -204.1965
          2    -115.9952   -616.5436    217.2876        -115.9952   -610.9529    217.2876
          3    -221.9531    222.9414   -740.7853        -221.9531    222.9414   -735.4565
          (    -667.6015    649.8917      0.3195 ) (    -662.4445    649.8479      0.3200 )
    9     1    -463.9031   -180.8856    -98.2651        -459.3515   -180.8856    -98.2651
          2    -152.2214   -458.6427    101.2659        -152.2214   -453.0521    101.2659
          3     -64.6881     90.2505   -355.6586         -64.6881     90.2505   -350.3297
          (    -426.0681    432.1610      0.1934 ) (    -420.9111    432.2687      0.1931 )
   10     1    -463.9031   -180.8856     98.2651        -459.3515   -180.8856     98.2651
          2    -152.2214   -458.6427   -101.2659        -152.2214   -453.0521   -101.2659
          3      64.6881    -90.2505   -355.6586          64.6881    -90.2505   -350.3297
          (    -426.0681    432.1610      0.1934 ) (    -420.9111    432.2687      0.1931 )
   11     1    -645.4755    -94.7591    204.1965        -640.9240    -94.7591    204.1965
          2    -115.9952   -616.5436   -217.2876        -115.9952   -610.9529   -217.2876
          3     221.9531   -222.9414   -740.7853         221.9531   -222.9414   -735.4565
          (    -667.6015    649.8917      0.3195 ) (    -662.4445    649.8479      0.3200 )
   12     1    -569.5334   -181.0718    180.8899        -564.9818   -181.0718    180.8899
          2    -166.8462   -526.8331   -195.6260        -166.8462   -521.2425   -195.6260
          3     169.9609   -201.7539   -532.0051         169.9609   -201.7539   -526.6762
          (    -542.7905    553.4662      0.9792 ) (    -537.6335    553.4036      0.9801 )
   13     1    -645.4755     94.7591    204.1965        -640.9240     94.7591    204.1965
          2     115.9952   -616.5436    217.2876         115.9952   -610.9529    217.2876
          3     221.9531    222.9414   -740.7853         221.9531    222.9414   -735.4565
          (    -667.6015    649.8917      0.3195 ) (    -662.4445    649.8479      0.3200 )
   14     1    -463.9031    180.8856     98.2651        -459.3515    180.8856     98.2651
          2     152.2214   -458.6427    101.2659         152.2214   -453.0521    101.2659
          3      64.6881     90.2505   -355.6586          64.6881     90.2505   -350.3297
          (    -426.0681    432.1610      0.1934 ) (    -420.9111    432.2687      0.1931 )
   15     1    -569.5334    181.0718    180.8899        -564.9818    181.0718    180.8899
          2     166.8462   -526.8331    195.6260         166.8462   -521.2425    195.6260
          3     169.9609    201.7539   -532.0051         169.9609    201.7539   -526.6762
          (    -542.7905    553.4662      0.9792 ) (    -537.6335    553.4036      0.9801 )
   16     1    -569.5334    181.0718   -180.8899        -564.9818    181.0718   -180.8899
          2     166.8462   -526.8331   -195.6260         166.8462   -521.2425   -195.6260
          3    -169.9609   -201.7539   -532.0051        -169.9609   -201.7539   -526.6762
          (    -542.7905    553.4662      0.9792 ) (    -537.6335    553.4036      0.9801 )
   17     1    -463.9031    180.8856    -98.2651        -459.3515    180.8856    -98.2651
          2     152.2214   -458.6427   -101.2659         152.2214   -453.0521   -101.2659
          3     -64.6881    -90.2505   -355.6586         -64.6881    -90.2505   -350.3297
          (    -426.0681    432.1610      0.1934 ) (    -420.9111    432.2687      0.1931 )
   18     1    -645.4755     94.7591   -204.1965        -640.9240     94.7591   -204.1965
          2     115.9952   -616.5436   -217.2876         115.9952   -610.9529   -217.2876
          3    -221.9531   -222.9414   -740.7853        -221.9531   -222.9414   -735.4565
          (    -667.6015    649.8917      0.3195 ) (    -662.4445    649.8479      0.3200 )
   19     1    -569.5334   -181.0718    180.8899        -564.9818   -181.0718    180.8899
          2    -166.8462   -526.8331   -195.6260        -166.8462   -521.2425   -195.6260
          3     169.9609   -201.7539   -532.0051         169.9609   -201.7539   -526.6762
          (    -542.7905    553.4662      0.9792 ) (    -537.6335    553.4036      0.9801 )
   20     1    -645.4755    -94.7591    204.1965        -640.9240    -94.7591    204.1965
          2    -115.9952   -616.5436   -217.2876        -115.9952   -610.9529   -217.2876
          3     221.9531   -222.9414   -740.7853         221.9531   -222.9414   -735.4565
          (    -667.6015    649.8917      0.3195 ) (    -662.4445    649.8479      0.3200 )
   21     1    -463.9031   -180.8856     98.2651        -459.3515   -180.8856     98.2651
          2    -152.2214   -458.6427   -101.2659        -152.2214   -453.0521   -101.2659
          3      64.6881    -90.2505   -355.6586          64.6881    -90.2505   -350.3297
          (    -426.0681    432.1610      0.1934 ) (    -420.9111    432.2687      0.1931 )
   22     1    -463.9031   -180.8856    -98.2651        -459.3515   -180.8856    -98.2651
          2    -152.2214   -458.6427    101.2659        -152.2214   -453.0521    101.2659
          3     -64.6881     90.2505   -355.6586         -64.6881     90.2505   -350.3297
          (    -426.0681    432.1610      0.1934 ) (    -420.9111    432.2687      0.1931 )
   23     1    -645.4755    -94.7591   -204.1965        -640.9240    -94.7591   -204.1965
          2    -115.9952   -616.5436    217.2876        -115.9952   -610.9529    217.2876
          3    -221.9531    222.9414   -740.7853        -221.9531    222.9414   -735.4565
          (    -667.6015    649.8917      0.3195 ) (    -662.4445    649.8479      0.3200 )
   24     1    -569.5334   -181.0718   -180.8899        -564.9818   -181.0718   -180.8899
          2    -166.8462   -526.8331    195.6260        -166.8462   -521.2425    195.6260
          3    -169.9609    201.7539   -532.0051        -169.9609    201.7539   -526.6762
          (    -542.7905    553.4662      0.9792 ) (    -537.6335    553.4036      0.9801 )
   25     1   -2254.3324      0.0000      0.0000       -2249.7808      0.0000      0.0000
          2       0.0000  -2268.0388      0.0000           0.0000  -2262.4482      0.0000
          3       0.0000      0.0000  -2258.4260           0.0000      0.0000  -2253.0971
          (   -2260.2657     13.7064     -0.4027 ) (   -2255.1087     12.6673     -0.4764 )
   26     1   -2441.0637    -54.6496      0.0000       -2436.5121    -54.6496      0.0000
          2      43.1400  -2441.6882      0.0000          43.1400  -2436.0976      0.0000
          3       0.0000      0.0000  -2474.9485           0.0000      0.0000  -2469.6197
          (   -2452.5668     39.3358     -0.4139 ) (   -2447.4098     39.0733     -0.4105 )
   27     1   -2441.0637     54.6496      0.0000       -2436.5121     54.6496      0.0000
          2     -43.1400  -2441.6882      0.0000         -43.1400  -2436.0976      0.0000
          3       0.0000      0.0000  -2474.9485           0.0000      0.0000  -2469.6197
          (   -2452.5668     39.3358     -0.4139 ) (   -2447.4098     39.0733     -0.4105 )
   28     1   -2441.0637     54.6496      0.0000       -2436.5121     54.6496      0.0000
          2     -43.1400  -2441.6882      0.0000         -43.1400  -2436.0976      0.0000
          3       0.0000      0.0000  -2474.9485           0.0000      0.0000  -2469.6197
          (   -2452.5668     39.3358     -0.4139 ) (   -2447.4098     39.0733     -0.4105 )
   29     1   -2441.0637    -54.6496      0.0000       -2436.5121    -54.6496      0.0000
          2      43.1400  -2441.6882      0.0000          43.1400  -2436.0976      0.0000
          3       0.0000      0.0000  -2474.9485           0.0000      0.0000  -2469.6197
          (   -2452.5668     39.3358     -0.4139 ) (   -2447.4098     39.0733     -0.4105 )
   30     1   -2254.3324      0.0000      0.0000       -2249.7808      0.0000      0.0000
          2       0.0000  -2268.0388      0.0000           0.0000  -2262.4482      0.0000
          3       0.0000      0.0000  -2258.4260           0.0000      0.0000  -2253.0971
          (   -2260.2657     13.7064     -0.4027 ) (   -2255.1087     12.6673     -0.4764 )
   31     1    4556.8224     99.1461      0.0000        4561.3739     99.1461      0.0000
          2     104.6976   5059.0301      0.0000         104.6976   5064.6207      0.0000
          3       0.0000      0.0000   5020.7756           0.0000      0.0000   5026.1044
          (    4878.8760    542.0008     -0.7854 ) (    4884.0330    542.9637     -0.7850 )
   32     1    4556.8224    -99.1461      0.0000        4561.3739    -99.1461      0.0000
          2    -104.6976   5059.0301      0.0000        -104.6976   5064.6207      0.0000
          3       0.0000      0.0000   5020.7756           0.0000      0.0000   5026.1044
          (    4878.8760    542.0008     -0.7854 ) (    4884.0330    542.9637     -0.7850 )
   33     1    4556.8224    -99.1461      0.0000        4561.3739    -99.1461      0.0000
          2    -104.6976   5059.0301      0.0000        -104.6976   5064.6207      0.0000
          3       0.0000      0.0000   5020.7756           0.0000      0.0000   5026.1044
          (    4878.8760    542.0008     -0.7854 ) (    4884.0330    542.9637     -0.7850 )
   34     1    4556.8224     99.1461      0.0000        4561.3739     99.1461      0.0000
          2     104.6976   5059.0301      0.0000         104.6976   5064.6207      0.0000
          3       0.0000      0.0000   5020.7756           0.0000      0.0000   5026.1044
          (    4878.8760    542.0008     -0.7854 ) (    4884.0330    542.9637     -0.7850 )
```

The susceptibility's mean is -123.4. For a cell of 527.4 Å³ that is -0.388×10⁻⁶ by volume, so the sample's own field adds −(8π/3) × (-0.388) = 3.25 ppm. Atom 1's tensor without that term has the diagonal -645.48, -616.54, -740.79, whose mean is -667.60. With the term, and averaged over like atoms, O1 has -664.35 ppm. Like atoms differ by at most 0.00 ppm before they are averaged.

| Site | σ₁₁ | σ₂₂ | σ₃₃ | Isotropic |
| --- | --- | --- | --- | --- |
| O1 | -954.6 | -733.7 | -304.8 | -664.3 |
| O2 | -625.1 | -450.6 | -192.8 | -422.8 |
| O3 | -725.8 | -720.4 | -172.4 | -539.5 |
| Cr1 | -2264.3 | -2255.0 | -2251.8 | -2257.0 |
| Cr2 | -2471.5 | -2444.0 | -2432.5 | -2449.3 |
| La1 | 4539.5 | 5024.2 | 5082.6 | 4882.1 |

| Site | Atoms | Isotropic shielding (ppm) | Span (ppm) | Skew |
| --- | --- | --- | --- | --- |
| O1 | 8 | -664.3 | 649.8 | +0.32 |
| O2 | 8 | -422.8 | 432.3 | +0.19 |
| O3 | 8 | -539.5 | 553.4 | +0.98 |
| Cr1 | 2 | -2257.0 | 12.5 | -0.49 |
| Cr2 | 4 | -2449.3 | 39.0 | -0.41 |
| La1 | 4 | 4882.1 | 543.1 | -0.79 |

## CrO2, a competing phase

It has no shieldings, since it has unpaired electrons, whose field at a nucleus outweighs the orbital shielding.

## O2, a competing phase

It has no shieldings, since it has unpaired electrons, whose field at a nucleus outweighs the orbital shielding.

## Shifts

O's mean shielding in La2Cr3O12 is -542.2 ppm, so O1 has a shift of -542.2 − (-663.8) = +121.6 ppm. The others follow in the same way.

| Element | Reference | Its mean shielding (ppm) |
| --- | --- | --- |
| O | La2Cr3O12 | -542.2 |
| Cr | La2Cr3O12 | -2385.2 |
| La | La2Cr3O12 | 4882.1 |

| Phase | Site | Reference | Shift (ppm) |
| --- | --- | --- | --- |
| S2 | O1 | La2Cr3O12 | +121.6 |
| S2 | O2 | La2Cr3O12 | +133.7 |
| S2 | O3 | La2Cr3O12 | -38.8 |
| S2 | O4 | La2Cr3O12 | +121.2 |
| S2 | O5 | La2Cr3O12 | +103.8 |
| S2 | O6 | La2Cr3O12 | +243.7 |
| S2 | O7 | La2Cr3O12 | +146.8 |
| S2 | O8 | La2Cr3O12 | +126.2 |
| S2 | O9 | La2Cr3O12 | -204.3 |
| S2 | O10 | La2Cr3O12 | -192.2 |
| S2 | O11 | La2Cr3O12 | -135.0 |
| La2Cr3O12 | O1 | La2Cr3O12 | +122.1 |
| La2Cr3O12 | O2 | La2Cr3O12 | -119.4 |
| La2Cr3O12 | O3 | La2Cr3O12 | -2.7 |
| S2 | Cr1 | La2Cr3O12 | +27.9 |
| S2 | Cr2 | La2Cr3O12 | -25.4 |
| S2 | Cr3 | La2Cr3O12 | +78.4 |
| La2Cr3O12 | Cr1 | La2Cr3O12 | -128.2 |
| La2Cr3O12 | Cr2 | La2Cr3O12 | +64.1 |
| S2 | La1 | La2Cr3O12 | +50.6 |

## Pictures

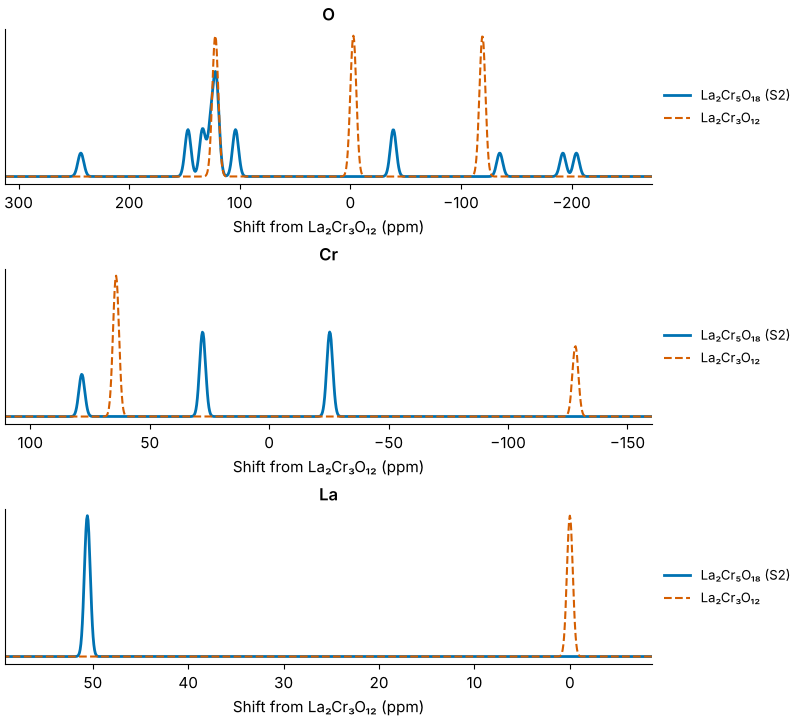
The isotropic NMR lines of La2Cr5O18 (S2) and of its competing phases, as fast spinning would leave them, in r²SCAN-L. Areas follow the numbers of atoms. The widths are only for drawing, and quadrupolar shifts and broadening are left out.

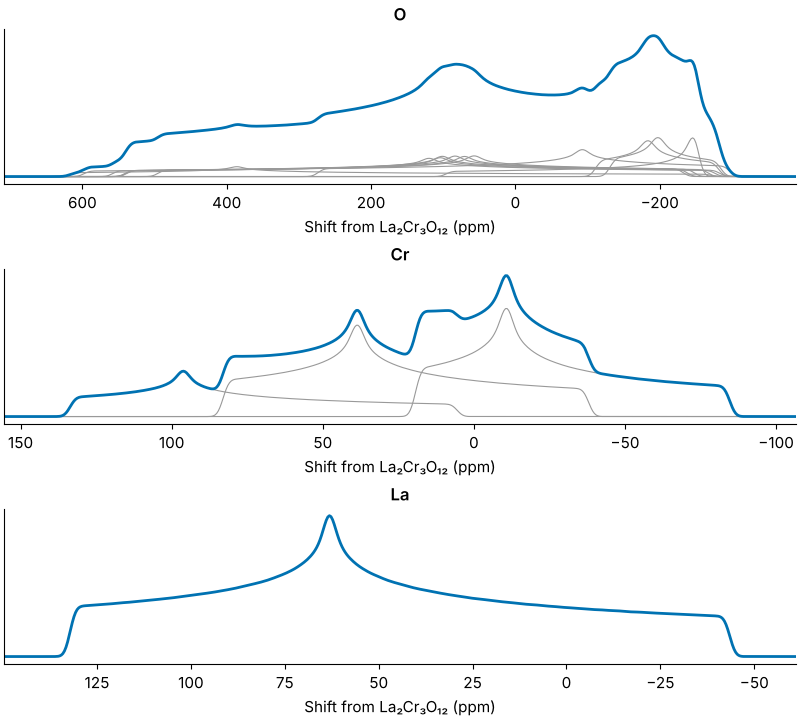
The lines of a powder of La2Cr5O18 (S2) at rest, from the shieldings' anisotropy alone. Thick lines are the sums, and thin ones single sites. Quadrupolar and dipolar broadening are left out.

## Wall times

Each is the whole time from the start to the converged result. Like runs can differ several times over from one machine to another.

```
VASP, r²SCAN-L, NMR shieldings, La2Cr5O18 (S2), 25 atoms, 600 eV, 60 k-points: 246.4 min on 16 virtual CPU cores (AMD EPYC)
VASP, r²SCAN-L, NMR shieldings, La2Cr5O18 (S2), 25 atoms, 600 eV, 32 k-points: 65.8 min on 16 virtual CPU cores (AMD EPYC)
VASP, r²SCAN-L, NMR shieldings, La2Cr3O12, 34 atoms, 600 eV, 48 k-points: 274.3 min on 16 virtual CPU cores (AMD EPYC)
```
